# Permittivity and Born charges: Ce3Sc5Al8O24, polymorph F1

The nominal charges in Ce3Sc5Al8O24 are Ce +3, Sc +3, Al +3 and O -2.

The state of this polymorph that was run is S1.

## The electrons' response

A steady field polarises the electrons while the nuclei stay where they are. Density-functional perturbation theory gives that response, local fields included, here in HSE06 in our DFT code, starting from a mesh of 3×2×2 k-points. The cell is the one that was relaxed for the vibrations, in r²SCAN+rVV10 with a Hubbard U of 3.66 eV on Ce, and the axes are its Cartesian ones. The gap in this run is 3.60 eV.

It printed the following, with the sites numbered from 0 in the order O1, O2, O3, O4, O5, O6, O7, O8, O9, O10, O11, O12, O13, O14, O15, O16, O17, O18, O19, O20, O21, O22, O23, O24, Al1, Al2, Al3, Al4, Al5, Al6, Al7, Al8, Sc1, Sc2, Sc3, Sc4, Sc5, Ce1, Ce2, Ce3.

```
  ε∞ (high-frequency dielectric tensor):
        3.336486    -0.053833     0.050284
       -0.053894     3.426238     0.087670
        0.050287     0.087796     3.448384
  Born effective charges Z* (e; rows j = field, columns β = displacement):
    site 0:
        -1.92004    0.21989    0.04316
         0.19188   -2.05039   -0.08500
         0.06510   -0.09853   -2.15949
    site 1:
        -2.16979    0.11874    0.16087
         0.17607   -1.68050   -0.16579
         0.12494   -0.17556   -2.30140
    site 2:
        -2.60079    0.06961   -0.13761
         0.14101   -2.15795   -0.43581
        -0.13657   -0.54119   -1.83459
    site 3:
        -2.21632   -0.15136   -0.08586
        -0.08728   -2.31397    0.03156
        -0.01732   -0.02795   -2.20469
    site 4:
        -1.51161   -0.16993   -0.26289
        -0.15069   -2.41754    0.18151
        -0.24868    0.18307   -2.71655
    site 5:
        -2.24545   -0.10208   -0.00802
        -0.10879   -2.34433   -0.07921
        -0.04720    0.01436   -2.13191
    site 6:
        -2.30095   -0.05571   -0.00071
        -0.10382   -2.32278   -0.07500
        -0.02771   -0.00746   -2.11877
    site 7:
        -1.50872   -0.03595   -0.14236
        -0.14265   -2.56147    0.06028
        -0.18023    0.11028   -2.54779
    site 8:
        -2.31459   -0.06215   -0.02703
        -0.04389   -2.22530    0.02184
         0.09809   -0.04793   -2.09067
    site 9:
        -2.74987    0.21766   -0.05658
         0.23200   -2.16215   -0.39202
        -0.05291   -0.43490   -1.69308
    site 10:
        -1.90423    0.09384   -0.04015
         0.11677   -1.91549   -0.07807
        -0.06424   -0.08854   -2.26617
    site 11:
        -1.94433    0.18468    0.08191
         0.18704   -2.05014   -0.13406
         0.13604   -0.12735   -2.29643
    site 12:
        -1.96292    0.18780    0.06125
         0.15653   -2.01478   -0.11204
         0.12043   -0.12432   -2.30416
    site 13:
        -2.00217    0.09939    0.03828
         0.14327   -1.94572   -0.15531
         0.03333   -0.12417   -2.34901
    site 14:
        -2.75617    0.14533   -0.03163
         0.18576   -2.21782   -0.36883
        -0.04159   -0.38819   -1.70665
    site 15:
        -2.21218   -0.12395   -0.08232
        -0.08170   -2.28809    0.01558
        -0.02554   -0.03085   -2.18344
    site 16:
        -1.55878   -0.12000   -0.19788
        -0.16158   -2.42048    0.24074
        -0.22490    0.25481   -2.61157
    site 17:
        -2.15389   -0.09879    0.06060
        -0.08882   -2.22979   -0.00260
        -0.02179    0.11027   -2.23273
    site 18:
        -2.22988   -0.06536   -0.01685
        -0.07794   -2.33339   -0.05589
        -0.04857    0.05210   -2.11741
    site 19:
        -1.55379   -0.15820   -0.24554
        -0.16844   -2.43858    0.20522
        -0.21713    0.21448   -2.66383
    site 20:
        -2.24337   -0.12638   -0.07987
        -0.07748   -2.31362   -0.01034
        -0.02920   -0.04620   -2.15939
    site 21:
        -2.69173    0.17681   -0.03193
         0.16761   -2.25232   -0.42334
        -0.03479   -0.39742   -1.69891
    site 22:
        -2.02017    0.14859    0.09706
         0.17633   -1.95719   -0.16909
         0.04892   -0.14540   -2.30683
    site 23:
        -1.83918    0.22232    0.22417
         0.16864   -2.00493   -0.01154
         0.26237    0.00533   -2.31822
    site 24:
         2.79248    0.22642   -0.08621
         0.15194    3.00822   -0.08395
        -0.09587    0.02837    2.50129
    site 25:
         2.87749    0.22247    0.00771
         0.34813    2.68250    0.11277
         0.00713    0.04726    2.62332
    site 26:
         2.81937    0.25793    0.06574
         0.32896    2.74604    0.04514
        -0.02171    0.01218    2.62765
    site 27:
         2.68127    0.28696   -0.12260
         0.17864    2.95414   -0.06402
        -0.10477   -0.00226    2.63705
    site 28:
         2.68437    0.27327   -0.09736
         0.13233    2.95448   -0.02226
        -0.06465   -0.01191    2.56147
    site 29:
         2.87577    0.24478    0.02948
         0.29759    2.76781    0.01479
        -0.01524   -0.02968    2.67758
    site 30:
         2.86713    0.24152    0.05480
         0.36559    2.76112    0.02079
         0.09059   -0.06699    2.69437
    site 31:
         2.73378    0.20996   -0.12410
         0.13731    2.98033   -0.05256
        -0.07740   -0.01773    2.51289
    site 32:
         3.33764   -0.40812   -0.02216
        -0.46475    3.51069    0.12848
        -0.18290   -0.00411    3.99940
    site 33:
         3.45995   -0.30687    0.06469
        -0.38578    3.42890    0.13158
        -0.02394    0.06107    3.81975
    site 34:
         3.43466   -0.29086    0.21849
        -0.22559    3.92591    0.36951
         0.28371    0.46904    4.01506
    site 35:
         3.61495   -0.32210   -0.01890
        -0.43697    3.26668    0.25286
        -0.05593    0.12379    3.98487
    site 36:
         3.47013   -0.32791    0.03187
        -0.43022    3.40189    0.20125
        -0.09257    0.02411    3.95104
    site 37:
         3.67465   -0.32525    0.23424
        -0.29885    3.97582    0.33094
         0.31079    0.47797    4.15599
    site 38:
         3.60154   -0.32685    0.15790
        -0.19362    4.11336    0.28166
         0.23647    0.32880    4.12345
    site 39:
         3.68574   -0.27014    0.28632
        -0.25456    4.14083    0.33023
         0.33547    0.42137    4.12848
  Z* charge neutrality: 2.552e-4 e pre-enforcement
```

The principal values of the electronic permittivity ε∞ are 3.269, 3.417 and 3.526, with a mean of 3.404. Their square roots, 1.808, 1.848 and 1.878, are the refractive indices well below the gap and above the vibrations.

The log of the vibrations tells of the spins and the U.

With spin, this code has no perturbation theory for an electric field in r²SCAN, so that is in the hybrid HSE06, without a U, on the same structure and in the same spin order.

## Born charges

A Born charge Z*(αβ) is the dipole along α that appears for each Å that the atom moves along β, which is also the force along β in a field along α. The charges have to sum to zero over the cell. Our DFT code's raw ones missed that by 0.00026 e, which it took off itself. The printed tensors come to the following in e, for one atom of each site:

| Site | Atoms | Mean | Principal values of the symmetric part |
| --- | --- | --- | --- |
| O1 | 1 | -2.043 | -2.29 -2.07 -1.77 |
| O2 | 1 | -2.051 | -2.46 -2.08 -1.61 |
| O3 | 1 | -2.198 | -2.63 -2.51 -1.46 |
| O4 | 1 | -2.245 | -2.40 -2.22 -2.11 |
| O5 | 1 | -2.215 | -2.83 -2.40 -1.42 |
| O6 | 1 | -2.241 | -2.42 -2.18 -2.13 |
| O7 | 1 | -2.247 | -2.40 -2.23 -2.11 |
| O8 | 1 | -2.206 | -2.64 -2.50 -1.47 |
| O9 | 1 | -2.210 | -2.34 -2.21 -2.08 |
| O10 | 1 | -2.202 | -2.83 -2.34 -1.43 |
| O11 | 1 | -2.029 | -2.29 -2.01 -1.79 |
| O12 | 1 | -2.097 | -2.42 -2.07 -1.80 |
| O13 | 1 | -2.094 | -2.40 -2.07 -1.81 |
| O14 | 1 | -2.099 | -2.41 -2.06 -1.83 |
| O15 | 1 | -2.227 | -2.81 -2.38 -1.50 |
| O16 | 1 | -2.228 | -2.37 -2.20 -2.12 |
| O17 | 1 | -2.197 | -2.79 -2.32 -1.48 |
| O18 | 1 | -2.205 | -2.33 -2.20 -2.09 |
| O19 | 1 | -2.227 | -2.37 -2.20 -2.11 |
| O20 | 1 | -2.219 | -2.80 -2.39 -1.46 |
| O21 | 1 | -2.239 | -2.40 -2.19 -2.13 |
| O22 | 1 | -2.214 | -2.76 -2.41 -1.47 |
| O23 | 1 | -2.095 | -2.41 -2.06 -1.81 |
| O24 | 1 | -2.054 | -2.44 -2.08 -1.65 |
| Al1 | 1 | 2.767 | 2.47 2.70 3.13 |
| Al2 | 1 | 2.728 | 2.46 2.64 3.09 |
| Al3 | 1 | 2.731 | 2.49 2.63 3.08 |
| Al4 | 1 | 2.757 | 2.50 2.67 3.10 |
| Al5 | 1 | 2.733 | 2.50 2.63 3.07 |
| Al6 | 1 | 2.774 | 2.54 2.68 3.10 |
| Al7 | 1 | 2.774 | 2.49 2.71 3.13 |
| Al8 | 1 | 2.742 | 2.47 2.67 3.08 |
| Sc1 | 1 | 3.616 | 2.98 3.80 4.07 |
| Sc2 | 1 | 3.570 | 3.09 3.76 3.87 |
| Sc3 | 1 | 3.792 | 3.13 3.86 4.39 |
| Sc4 | 1 | 3.622 | 3.00 3.78 4.08 |
| Sc5 | 1 | 3.608 | 3.05 3.77 4.01 |
| Ce1 | 1 | 3.935 | 3.25 4.08 4.48 |
| Ce2 | 1 | 3.946 | 3.37 4.05 4.43 |
| Ce3 | 1 | 3.985 | 3.31 4.13 4.51 |

The mean Born charges are -2.17 on O (nominally -2), +2.75 on Al (nominally +3), +3.64 on Sc (nominally +3) and +3.96 on Ce (nominally +3). A Born charge differs from the ion's own charge because electrons shift along the bonds as their lengths change. The nominal charges are only those assumed for the formula, and needn't be the ions' own.

## The lattice's part

In a slow field the ions move too, along the modes that were calculated for the vibrations at Γ. A mode with the mass-weighted eigenvector e has the dipole p(α) = Σ Z*(αβ) e(β)/√m, summed over the atoms, and adds 4π(e²/4πε₀) p(α) p(β)/(V ω²) to the permittivity, where e²/4πε₀ = 14.400 eV Å.

For the mode that adds most, at 166 cm⁻¹ (A), |p|² is 0.60419 e²/amu, ω² is 0.10163 eV/Å²/amu and V is 479.97 Å³. So it adds 4π × 14.400 × 0.60419/(479.97 × 0.10163) = 2.241 to the trace, or 0.747 to the mean. All the real modes that carry a dipole follow.

| cm⁻¹ | Symmetry | Dipole p (e/√amu) | Δε xx | yy | zz | yz | xz | xy | Mean |
| --- | --- | --- | --- | --- | --- | --- | --- | --- | --- |
| 77.6 | A | -0.0921 -0.1067 0.0022 | 0.144 | 0.193 | 0.000 | -0.004 | -0.003 | 0.167 | 0.113 |
| 91.1 | A | 0.0349 0.2236 0.1073 | 0.015 | 0.617 | 0.142 | 0.296 | 0.046 | 0.096 | 0.258 |
| 96.4 | A | 0.0456 0.1498 0.0841 | 0.023 | 0.247 | 0.078 | 0.139 | 0.042 | 0.075 | 0.116 |
| 105.1 | A | 0.0213 0.0318 -0.0603 | 0.004 | 0.009 | 0.034 | -0.018 | -0.012 | 0.006 | 0.016 |
| 111.1 | A | -0.2858 -0.1530 0.1305 | 0.678 | 0.194 | 0.142 | -0.166 | -0.310 | 0.363 | 0.338 |
| 117.5 | A | 0.3146 -0.2300 0.1965 | 0.735 | 0.393 | 0.287 | -0.336 | 0.459 | -0.537 | 0.472 |
| 119.9 | A | 0.2196 -0.0860 -0.2790 | 0.344 | 0.053 | 0.555 | 0.171 | -0.437 | -0.135 | 0.317 |
| 125.4 | A | -0.0933 0.1349 0.1947 | 0.057 | 0.119 | 0.247 | 0.171 | -0.118 | -0.082 | 0.141 |
| 136.1 | A | 0.0090 -0.0068 -0.0104 | 0.000 | 0.000 | 0.001 | 0.000 | -0.001 | 0.000 | 0.000 |
| 140.5 | A | -0.0248 0.1080 -0.0486 | 0.003 | 0.061 | 0.012 | -0.027 | 0.006 | -0.014 | 0.025 |
| 145.1 | A | 0.0500 -0.1688 -0.1644 | 0.012 | 0.139 | 0.132 | 0.135 | -0.040 | -0.041 | 0.094 |
| 154.7 | A | 0.1225 0.0409 0.1554 | 0.064 | 0.007 | 0.103 | 0.027 | 0.082 | 0.021 | 0.058 |
| 159.2 | A | -0.2299 0.4497 -0.0208 | 0.214 | 0.818 | 0.002 | -0.038 | 0.019 | -0.418 | 0.344 |
| 164.8 | A | -0.2437 0.4115 0.2023 | 0.224 | 0.639 | 0.155 | 0.314 | -0.186 | -0.379 | 0.339 |
| 166.2 | A | -0.3644 -0.0072 -0.6866 | 0.492 | 0.000 | 1.749 | 0.018 | 0.928 | 0.010 | 0.747 |
| 170.3 | A | -0.0123 0.2065 0.2135 | 0.001 | 0.151 | 0.161 | 0.156 | -0.009 | -0.009 | 0.104 |
| 178.9 | A | -0.3122 0.1718 -0.1309 | 0.312 | 0.095 | 0.055 | -0.072 | 0.131 | -0.172 | 0.154 |
| 182.0 | A | -0.2992 0.1862 -0.3241 | 0.277 | 0.107 | 0.325 | -0.187 | 0.300 | -0.173 | 0.237 |
| 194.7 | A | 0.0835 -0.0119 0.0889 | 0.019 | 0.000 | 0.021 | -0.003 | 0.020 | -0.003 | 0.014 |
| 203.5 | A | -0.0576 0.0992 -0.0877 | 0.008 | 0.024 | 0.019 | -0.022 | 0.012 | -0.014 | 0.017 |
| 204.6 | A | -0.2534 0.3848 -0.0805 | 0.157 | 0.363 | 0.016 | -0.076 | 0.050 | -0.239 | 0.179 |
| 220.4 | A | 0.1452 -0.0858 -0.2003 | 0.045 | 0.016 | 0.085 | 0.036 | -0.061 | -0.026 | 0.048 |
| 223.9 | A | 0.0314 0.1451 -0.5069 | 0.002 | 0.043 | 0.525 | -0.150 | -0.033 | 0.009 | 0.190 |
| 226.8 | A | -0.1643 0.0881 -0.0857 | 0.054 | 0.015 | 0.015 | -0.015 | 0.028 | -0.029 | 0.028 |
| 235.2 | A | 0.3370 -0.0232 -0.4882 | 0.210 | 0.001 | 0.442 | 0.021 | -0.305 | -0.015 | 0.218 |
| 239.6 | A | -0.4172 0.1876 0.2939 | 0.311 | 0.063 | 0.154 | 0.099 | -0.219 | -0.140 | 0.176 |
| 243.2 | A | 0.1868 0.0674 -0.1741 | 0.060 | 0.008 | 0.053 | -0.020 | -0.056 | 0.022 | 0.040 |
| 248.8 | A | -0.4139 -0.4760 -0.0654 | 0.284 | 0.375 | 0.007 | 0.052 | 0.045 | 0.326 | 0.222 |
| 254.0 | A | 0.2253 0.2442 -0.2224 | 0.081 | 0.095 | 0.079 | -0.086 | -0.080 | 0.087 | 0.085 |
| 256.5 | A | 0.0660 0.1099 -0.0211 | 0.007 | 0.019 | 0.001 | -0.004 | -0.002 | 0.011 | 0.009 |
| 268.3 | A | 0.5952 0.3747 -0.4089 | 0.504 | 0.200 | 0.238 | -0.218 | -0.347 | 0.318 | 0.314 |
| 272.0 | A | -0.3304 -0.0181 0.2749 | 0.151 | 0.000 | 0.105 | -0.007 | -0.126 | 0.008 | 0.086 |
| 273.6 | A | -0.3842 -0.4708 0.1303 | 0.202 | 0.304 | 0.023 | -0.084 | -0.069 | 0.248 | 0.176 |
| 277.2 | A | -0.2893 0.0502 0.1146 | 0.112 | 0.003 | 0.018 | 0.008 | -0.044 | -0.019 | 0.044 |
| 285.1 | A | 0.1080 0.0694 0.2222 | 0.015 | 0.006 | 0.062 | 0.019 | 0.030 | 0.009 | 0.028 |
| 289.1 | A | -0.1088 0.0184 0.1140 | 0.015 | 0.000 | 0.016 | 0.003 | -0.015 | -0.002 | 0.010 |
| 290.0 | A | -0.0838 -0.1788 0.0422 | 0.009 | 0.039 | 0.002 | -0.009 | -0.004 | 0.018 | 0.017 |
| 294.0 | A | 0.0699 -0.1179 -0.3033 | 0.006 | 0.016 | 0.109 | 0.042 | -0.025 | -0.010 | 0.044 |
| 294.3 | A | 0.0502 0.3425 0.2138 | 0.003 | 0.139 | 0.054 | 0.087 | 0.013 | 0.020 | 0.065 |
| 298.1 | A | -0.0761 0.1369 -0.1236 | 0.007 | 0.022 | 0.018 | -0.020 | 0.011 | -0.012 | 0.015 |
| 300.6 | A | 0.1352 0.0555 0.1000 | 0.021 | 0.003 | 0.011 | 0.006 | 0.015 | 0.009 | 0.012 |
| 306.1 | A | 0.1003 -0.1878 0.0038 | 0.011 | 0.039 | 0.000 | -0.001 | 0.000 | -0.021 | 0.017 |
| 309.3 | A | -0.1341 0.1472 0.2087 | 0.019 | 0.023 | 0.047 | 0.033 | -0.030 | -0.021 | 0.030 |
| 313.8 | A | -0.0161 -0.0790 -0.0412 | 0.000 | 0.007 | 0.002 | 0.003 | 0.001 | 0.001 | 0.003 |
| 318.2 | A | 0.0769 -0.0560 0.2006 | 0.006 | 0.003 | 0.041 | -0.011 | 0.016 | -0.004 | 0.017 |
| 321.8 | A | -0.0871 0.0362 -0.0868 | 0.008 | 0.001 | 0.007 | -0.003 | 0.007 | -0.003 | 0.005 |
| 326.4 | A | -0.1932 0.2079 -0.1757 | 0.036 | 0.042 | 0.030 | -0.035 | 0.033 | -0.039 | 0.036 |
| 329.1 | A | -0.0046 -0.0071 0.0848 | 0.000 | 0.000 | 0.007 | -0.001 | 0.000 | 0.000 | 0.002 |
| 333.7 | A | 0.4017 -0.3216 0.1337 | 0.149 | 0.095 | 0.016 | -0.040 | 0.049 | -0.119 | 0.087 |
| 337.6 | A | -0.0015 -0.0181 -0.2006 | 0.000 | 0.000 | 0.036 | 0.003 | 0.000 | 0.000 | 0.012 |
| 342.5 | A | -0.0776 -0.0596 -0.0362 | 0.005 | 0.003 | 0.001 | 0.002 | 0.002 | 0.004 | 0.003 |
| 344.9 | A | -0.0457 -0.0038 -0.1255 | 0.002 | 0.000 | 0.014 | 0.000 | 0.005 | 0.000 | 0.005 |
| 349.0 | A | -0.5441 0.4440 -0.5170 | 0.249 | 0.166 | 0.225 | -0.193 | 0.237 | -0.203 | 0.213 |
| 351.9 | A | -0.1925 0.2181 -0.1276 | 0.031 | 0.039 | 0.013 | -0.023 | 0.020 | -0.035 | 0.028 |
| 357.5 | A | 0.3449 0.1450 0.1349 | 0.095 | 0.017 | 0.015 | 0.016 | 0.037 | 0.040 | 0.042 |
| 361.0 | A | -0.4647 -0.8656 -0.7156 | 0.170 | 0.590 | 0.403 | 0.487 | 0.262 | 0.317 | 0.387 |
| 366.0 | A | 0.0658 -1.0790 -0.4942 | 0.003 | 0.891 | 0.187 | 0.408 | -0.025 | -0.054 | 0.360 |
| 368.2 | A | -0.0329 -0.2164 -0.0096 | 0.001 | 0.035 | 0.000 | 0.002 | 0.000 | 0.005 | 0.012 |
| 370.7 | A | -0.1699 0.0458 -0.0856 | 0.022 | 0.002 | 0.005 | -0.003 | 0.011 | -0.006 | 0.010 |
| 377.3 | A | 0.1332 -0.9279 -1.4557 | 0.013 | 0.620 | 1.526 | 0.972 | -0.140 | -0.089 | 0.719 |
| 382.7 | A | -0.1259 0.3885 0.5229 | 0.011 | 0.106 | 0.191 | 0.142 | -0.046 | -0.034 | 0.103 |
| 397.6 | A | -0.1627 0.0746 -0.0543 | 0.017 | 0.004 | 0.002 | -0.003 | 0.006 | -0.008 | 0.008 |
| 400.3 | A | 0.0669 -0.0800 0.1823 | 0.003 | 0.004 | 0.021 | -0.009 | 0.008 | -0.003 | 0.009 |
| 404.4 | A | -0.1809 0.1418 -0.1409 | 0.021 | 0.013 | 0.012 | -0.013 | 0.016 | -0.016 | 0.015 |
| 410.0 | A | 0.0268 -0.0707 0.1017 | 0.000 | 0.003 | 0.006 | -0.004 | 0.002 | -0.001 | 0.003 |
| 415.6 | A | 0.1082 -0.0784 0.0693 | 0.007 | 0.004 | 0.003 | -0.003 | 0.004 | -0.005 | 0.004 |
| 418.8 | A | -0.2358 0.0885 -0.2348 | 0.032 | 0.005 | 0.032 | -0.012 | 0.032 | -0.012 | 0.023 |
| 426.0 | A | 1.0502 -0.8104 0.8858 | 0.623 | 0.371 | 0.443 | -0.405 | 0.525 | -0.481 | 0.479 |
| 426.4 | A | 0.5260 -0.6139 0.2728 | 0.156 | 0.212 | 0.042 | -0.094 | 0.081 | -0.182 | 0.137 |
| 431.5 | A | 0.3582 -0.2372 -0.0117 | 0.071 | 0.031 | 0.000 | 0.002 | -0.002 | -0.047 | 0.034 |
| 436.6 | A | 0.2488 -0.2143 0.1690 | 0.033 | 0.025 | 0.015 | -0.019 | 0.023 | -0.029 | 0.024 |
| 439.2 | A | 0.0544 0.0365 -0.2020 | 0.002 | 0.001 | 0.022 | -0.004 | -0.006 | 0.001 | 0.008 |
| 452.3 | A | -0.0766 0.0503 -0.0265 | 0.003 | 0.001 | 0.000 | -0.001 | 0.001 | -0.002 | 0.002 |
| 456.5 | A | -0.0613 0.0533 0.0903 | 0.002 | 0.001 | 0.004 | 0.002 | -0.003 | -0.002 | 0.002 |
| 472.1 | A | -0.0628 -0.0292 0.1680 | 0.002 | 0.000 | 0.013 | -0.002 | -0.005 | 0.001 | 0.005 |
| 474.0 | A | -0.1565 -0.0890 0.1501 | 0.011 | 0.004 | 0.010 | -0.006 | -0.011 | 0.006 | 0.008 |
| 485.5 | A | 0.6663 0.1231 -0.6571 | 0.193 | 0.007 | 0.188 | -0.035 | -0.190 | 0.036 | 0.129 |
| 493.7 | A | -0.1344 0.1676 -0.1816 | 0.008 | 0.012 | 0.014 | -0.013 | 0.010 | -0.009 | 0.011 |
| 497.5 | A | 0.3160 -0.0521 -0.3272 | 0.041 | 0.001 | 0.044 | 0.007 | -0.043 | -0.007 | 0.029 |
| 501.1 | A | -0.0204 -0.0123 0.0614 | 0.000 | 0.000 | 0.002 | 0.000 | -0.001 | 0.000 | 0.001 |
| 509.7 | A | 0.1508 0.0870 -0.2425 | 0.009 | 0.003 | 0.023 | -0.008 | -0.014 | 0.005 | 0.012 |
| 521.2 | A | -0.0621 -0.0406 -0.0128 | 0.001 | 0.001 | 0.000 | 0.000 | 0.000 | 0.001 | 0.001 |
| 524.0 | A | -0.0212 -0.1220 0.0631 | 0.000 | 0.006 | 0.001 | -0.003 | 0.000 | 0.001 | 0.002 |
| 529.8 | A | 0.0121 -0.0871 0.0470 | 0.000 | 0.003 | 0.001 | -0.001 | 0.000 | 0.000 | 0.001 |
| 535.2 | A | -0.2488 0.0017 0.0359 | 0.022 | 0.000 | 0.000 | 0.000 | -0.003 | 0.000 | 0.008 |
| 550.1 | A | -0.5673 -0.0159 0.6223 | 0.109 | 0.000 | 0.131 | -0.003 | -0.120 | 0.003 | 0.080 |
| 563.9 | A | 0.0480 0.2751 -0.4420 | 0.001 | 0.024 | 0.063 | -0.039 | -0.007 | 0.004 | 0.029 |
| 579.1 | A | -0.0247 -0.0159 0.0938 | 0.000 | 0.000 | 0.003 | 0.000 | -0.001 | 0.000 | 0.001 |
| 584.1 | A | -0.2370 0.0475 0.0464 | 0.017 | 0.001 | 0.001 | 0.001 | -0.003 | -0.003 | 0.006 |
| 594.3 | A | 0.1335 -0.0826 -0.0018 | 0.005 | 0.002 | 0.000 | 0.000 | 0.000 | -0.003 | 0.002 |
| 608.6 | A | -0.1193 0.0611 -0.0310 | 0.004 | 0.001 | 0.000 | -0.001 | 0.001 | -0.002 | 0.002 |
| 615.5 | A | -0.3246 0.1714 -0.1924 | 0.029 | 0.008 | 0.010 | -0.009 | 0.017 | -0.015 | 0.015 |
| 634.6 | A | -0.1139 0.0143 0.1376 | 0.003 | 0.000 | 0.005 | 0.001 | -0.004 | 0.000 | 0.003 |
| 695.8 | A | 0.8166 0.4512 -0.0543 | 0.141 | 0.043 | 0.001 | -0.005 | -0.009 | 0.078 | 0.062 |
| 709.5 | A | 0.5402 -0.3584 0.3897 | 0.059 | 0.026 | 0.031 | -0.028 | 0.043 | -0.039 | 0.039 |
| 718.2 | A | -0.9909 -1.2519 0.6554 | 0.195 | 0.311 | 0.085 | -0.163 | -0.129 | 0.247 | 0.197 |
| 723.1 | A | 0.6085 0.7988 -0.1087 | 0.073 | 0.125 | 0.002 | -0.017 | -0.013 | 0.095 | 0.067 |
| 730.2 | A | -0.8739 -0.1165 0.0082 | 0.147 | 0.003 | 0.000 | 0.000 | -0.001 | 0.020 | 0.050 |
| 742.1 | A | 0.0622 0.0903 0.3994 | 0.001 | 0.002 | 0.030 | 0.007 | 0.005 | 0.001 | 0.011 |
| 744.3 | A | 0.5322 0.2372 -0.0551 | 0.052 | 0.010 | 0.001 | -0.002 | -0.005 | 0.023 | 0.021 |
| 752.5 | A | 0.4045 0.4743 -0.0408 | 0.030 | 0.041 | 0.000 | -0.004 | -0.003 | 0.035 | 0.024 |
| 755.2 | A | 0.0312 -0.2530 0.0435 | 0.000 | 0.012 | 0.000 | -0.002 | 0.000 | -0.001 | 0.004 |
| 762.6 | A | 0.4975 -0.4991 -1.0638 | 0.044 | 0.044 | 0.200 | 0.094 | -0.093 | -0.044 | 0.096 |
| 765.9 | A | -0.0596 -0.2765 -0.1980 | 0.001 | 0.013 | 0.007 | 0.010 | 0.002 | 0.003 | 0.007 |
| 773.8 | A | -0.0261 0.2018 0.0837 | 0.000 | 0.007 | 0.001 | 0.003 | 0.000 | -0.001 | 0.003 |
| 784.1 | A | 0.0189 -0.2041 0.0111 | 0.000 | 0.007 | 0.000 | 0.000 | 0.000 | -0.001 | 0.002 |
| 791.6 | A | 0.2829 0.7416 0.7573 | 0.013 | 0.090 | 0.094 | 0.092 | 0.035 | 0.034 | 0.066 |
| 797.6 | A | 0.2607 -0.4294 0.1711 | 0.011 | 0.030 | 0.005 | -0.012 | 0.007 | -0.018 | 0.015 |
| 798.8 | A | 0.4590 -0.5041 0.5320 | 0.034 | 0.041 | 0.045 | -0.043 | 0.039 | -0.037 | 0.040 |
| 811.1 | A | -0.7322 0.5762 -0.4225 | 0.084 | 0.052 | 0.028 | -0.038 | 0.048 | -0.066 | 0.054 |
| 816.0 | A | 0.0824 0.2837 0.1079 | 0.001 | 0.012 | 0.002 | 0.005 | 0.001 | 0.004 | 0.005 |
| 819.5 | A | -0.0724 0.0429 -0.0406 | 0.001 | 0.000 | 0.000 | 0.000 | 0.000 | 0.000 | 0.000 |
| 822.3 | A | -0.1415 0.1471 -0.0410 | 0.003 | 0.003 | 0.000 | -0.001 | 0.001 | -0.003 | 0.002 |
| 827.8 | A | -0.1690 -0.1017 -0.1476 | 0.004 | 0.002 | 0.003 | 0.002 | 0.004 | 0.003 | 0.003 |
| 845.2 | A | 0.0979 0.1112 0.3184 | 0.001 | 0.002 | 0.015 | 0.005 | 0.004 | 0.002 | 0.006 |
| 873.9 | A | 0.3116 -0.3043 0.1462 | 0.013 | 0.012 | 0.003 | -0.006 | 0.006 | -0.013 | 0.009 |
| 883.7 | A | 0.0872 -0.2447 -0.5053 | 0.001 | 0.008 | 0.034 | 0.016 | -0.006 | -0.003 | 0.014 |

With ε∞, the static permittivity is:

```
12.383  -1.410   0.476
-1.410  13.344   1.321
 0.476   1.321  14.165
```

Its principal values are 10.94, 13.72 and 15.23, with a mean of 13.30, of which the lattice gives 74%. It is the value at fixed cell shape, harmonic and at 0 K.

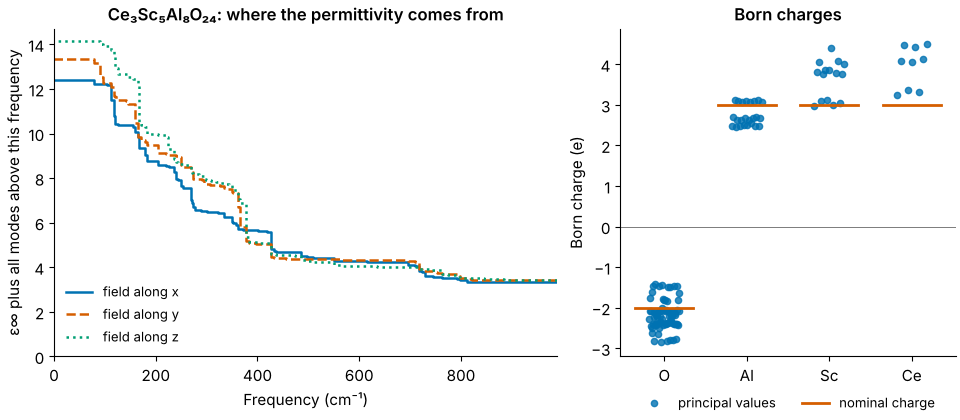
Left: the diagonal entries of the permittivity of polymorph F1 of Ce3Sc5Al8O24, as ε∞ plus what each real polar mode adds, summed from the highest mode down, so that they reach the static values at zero frequency. Right: the three principal values of the Born charge of each site, by element.

## Longitudinal modes

A long longitudinal wave of polarisation carries its own field, which stiffens it. For a wave along the unit vector q, the dynamical matrix gains 4π(e²/4πε₀) (q·p)(q·p)′/(V q·ε∞·q) between any two polar modes. The table has the polar modes' frequencies in cm⁻¹, in order, without that field and for waves along each axis. A row needn't be one mode throughout, since the field mixes them.

| No field | q along x | q along y | q along z |
| --- | --- | --- | --- |
| 77.6 | 78.0 | 78.1 | 77.6 |
| 91.1 | 91.2 | 92.7 | 91.5 |
| 96.4 | 96.5 | 97.5 | 96.7 |
| 105.1 | 105.1 | 105.1 | 105.2 |
| 111.1 | 112.6 | 111.7 | 111.5 |
| 117.5 | 118.9 | 118.9 | 118.0 |
| 119.9 | 123.6 | 120.4 | 121.9 |
| 125.4 | 126.4 | 126.0 | 126.8 |
| 136.1 | 136.1 | 136.1 | 136.1 |
| 140.5 | 140.5 | 140.8 | 140.6 |
| 145.1 | 145.1 | 145.7 | 145.6 |
| 154.7 | 155.0 | 154.7 | 155.0 |
| 159.2 | 160.0 | 161.5 | 159.2 |
| 164.8 | 165.2 | 166.2 | 164.9 |
| 166.2 | 170.1 | 168.7 | 169.8 |
| 170.3 | 170.4 | 173.6 | 175.8 |
| 178.9 | 180.2 | 179.8 | 179.3 |
| 182.0 | 186.8 | 183.9 | 187.5 |
| 194.7 | 195.0 | 194.7 | 195.0 |
| 203.5 | 203.6 | 203.6 | 203.7 |
| 204.6 | 206.3 | 208.6 | 204.7 |
| 220.4 | 220.7 | 220.5 | 220.7 |
| 223.9 | 223.9 | 224.3 | 226.6 |
| 226.8 | 227.2 | 227.0 | 227.8 |
| 235.2 | 236.2 | 235.2 | 238.0 |
| 239.6 | 241.7 | 240.0 | 242.2 |
| 243.2 | 244.1 | 243.2 | 246.0 |
| 248.8 | 251.7 | 251.5 | 249.0 |
| 254.0 | 255.5 | 255.4 | 255.4 |
| 256.5 | 256.7 | 257.0 | 256.5 |
| 268.3 | 270.6 | 269.8 | 270.2 |
| 272.0 | 272.8 | 272.0 | 273.2 |
| 273.6 | 276.4 | 277.1 | 275.3 |
| 277.2 | 284.5 | 278.8 | 277.8 |
| 285.1 | 287.9 | 285.2 | 286.0 |
| 289.1 | 289.7 | 289.1 | 289.3 |
| 290.0 | 292.3 | 290.4 | 290.0 |
| 294.0 | 294.2 | 294.1 | 294.2 |
| 294.3 | 295.0 | 296.5 | 296.5 |
| 298.1 | 298.4 | 298.8 | 298.7 |
| 300.6 | 301.6 | 300.7 | 300.9 |
| 306.1 | 306.5 | 306.7 | 306.1 |
| 309.3 | 310.0 | 309.7 | 310.0 |
| 313.8 | 313.8 | 313.9 | 313.9 |
| 318.2 | 318.3 | 318.2 | 318.7 |
| 321.8 | 322.0 | 321.8 | 321.9 |
| 326.4 | 327.0 | 326.8 | 326.7 |
| 329.1 | 329.1 | 329.1 | 329.2 |
| 333.7 | 336.3 | 334.6 | 333.8 |
| 337.6 | 337.6 | 337.6 | 338.0 |
| 342.5 | 342.6 | 342.5 | 342.5 |
| 344.9 | 344.9 | 344.9 | 345.0 |
| 349.0 | 351.3 | 349.9 | 350.5 |
| 351.9 | 353.6 | 352.2 | 352.1 |
| 357.5 | 358.7 | 357.5 | 357.6 |
| 361.0 | 365.9 | 362.7 | 363.1 |
| 366.0 | 368.1 | 368.2 | 367.5 |
| 368.2 | 368.8 | 370.7 | 368.2 |
| 370.7 | 373.3 | 373.1 | 370.7 |
| 377.3 | 378.2 | 382.1 | 382.1 |
| 382.7 | 383.3 | 397.5 | 397.6 |
| 397.6 | 398.0 | 400.2 | 399.9 |
| 400.3 | 400.4 | 403.7 | 404.1 |
| 404.4 | 404.8 | 408.8 | 409.5 |
| 410.0 | 410.0 | 410.6 | 412.5 |
| 415.6 | 415.7 | 415.7 | 415.7 |
| 418.8 | 419.0 | 418.9 | 419.5 |
| 426.0 | 426.4 | 426.3 | 426.4 |
| 426.4 | 431.0 | 431.3 | 431.5 |
| 431.5 | 436.2 | 436.3 | 436.4 |
| 436.6 | 439.2 | 439.2 | 438.8 |
| 439.2 | 452.1 | 452.3 | 452.3 |
| 452.3 | 456.3 | 456.5 | 456.3 |
| 456.5 | 462.0 | 472.1 | 466.6 |
| 472.1 | 472.2 | 473.6 | 472.9 |
| 474.0 | 474.6 | 484.4 | 475.4 |
| 485.5 | 493.1 | 491.5 | 493.0 |
| 493.7 | 495.3 | 497.3 | 495.8 |
| 497.5 | 501.1 | 501.1 | 501.0 |
| 501.1 | 507.7 | 507.3 | 507.9 |
| 509.7 | 514.8 | 513.5 | 521.2 |
| 521.2 | 521.5 | 521.3 | 523.4 |
| 524.0 | 524.0 | 525.8 | 527.2 |
| 529.8 | 529.8 | 530.8 | 530.2 |
| 535.2 | 536.9 | 535.2 | 535.2 |
| 550.1 | 562.1 | 550.1 | 559.3 |
| 563.9 | 564.4 | 567.1 | 578.6 |
| 579.1 | 579.1 | 579.1 | 583.9 |
| 584.1 | 586.0 | 584.2 | 594.3 |
| 594.3 | 594.9 | 594.5 | 594.6 |
| 608.6 | 608.8 | 608.6 | 608.6 |
| 615.5 | 618.0 | 616.2 | 618.1 |
| 634.6 | 634.8 | 634.6 | 635.5 |
| 695.8 | 699.9 | 697.1 | 695.8 |
| 709.5 | 710.9 | 709.9 | 710.8 |
| 718.2 | 721.4 | 721.6 | 722.8 |
| 723.1 | 726.5 | 730.1 | 725.5 |
| 730.2 | 741.1 | 741.0 | 730.2 |
| 742.1 | 742.2 | 742.5 | 743.9 |
| 744.3 | 750.5 | 746.5 | 744.5 |
| 752.5 | 755.2 | 754.5 | 752.5 |
| 755.2 | 759.2 | 758.1 | 755.2 |
| 762.6 | 765.9 | 765.2 | 765.8 |
| 765.9 | 773.7 | 771.7 | 773.6 |
| 773.8 | 782.3 | 776.1 | 778.3 |
| 784.1 | 784.2 | 784.6 | 784.1 |
| 791.6 | 793.1 | 795.2 | 796.1 |
| 797.6 | 797.9 | 798.1 | 797.7 |
| 798.8 | 803.9 | 807.2 | 808.4 |
| 811.1 | 815.9 | 815.3 | 815.8 |
| 816.0 | 819.4 | 819.5 | 819.4 |
| 819.5 | 822.0 | 822.0 | 822.3 |
| 822.3 | 827.3 | 827.7 | 827.0 |
| 827.8 | 844.8 | 844.7 | 838.8 |
| 845.2 | 863.5 | 864.0 | 859.2 |
| 873.9 | 882.9 | 880.2 | 874.7 |
| 883.7 | 895.2 | 902.7 | 905.7 |

The Lyddane–Sachs–Teller relation checks the bookkeeping: the product of the squared frequencies with the field, over that without it, has to equal ε(0)/ε∞ along q. Along x the product is 3.711, and 12.383/3.336 = 3.711. Along y the product is 3.895, and 13.344/3.426 = 3.895. Along z the product is 4.108, and 14.165/3.448 = 4.108.

Over all directions the highest polar vibration reaches 909 cm⁻¹, against 884 without the field.

## Error bars

The response was calculated again on the same structure on a mesh of 3×3×3, to see how much rests on the k-points. That run printed:

```
  ε∞ (high-frequency dielectric tensor):
        3.337437    -0.054129     0.049677
       -0.054190     3.433472     0.086542
        0.049681     0.086669     3.451629
  Born effective charges Z* (e; rows j = field, columns β = displacement):
    site 0:
        -1.92004    0.21988    0.04320
         0.19181   -2.05050   -0.08503
         0.06508   -0.09853   -2.15960
    site 1:
        -2.16980    0.11876    0.16086
         0.17606   -1.68060   -0.16574
         0.12488   -0.17553   -2.30143
    site 2:
        -2.60084    0.06964   -0.13761
         0.14094   -2.15797   -0.43595
        -0.13658   -0.54121   -1.83459
    site 3:
        -2.21634   -0.15132   -0.08591
        -0.08727   -2.31404    0.03152
        -0.01728   -0.02794   -2.20463
    site 4:
        -1.51157   -0.17000   -0.26283
        -0.15076   -2.41752    0.18149
        -0.24859    0.18305   -2.71659
    site 5:
        -2.24541   -0.10207   -0.00802
        -0.10874   -2.34421   -0.07913
        -0.04718    0.01436   -2.13190
    site 6:
        -2.30094   -0.05571   -0.00070
        -0.10369   -2.32276   -0.07499
        -0.02771   -0.00747   -2.11877
    site 7:
        -1.50871   -0.03602   -0.14234
        -0.14269   -2.56151    0.06032
        -0.18017    0.11029   -2.54784
    site 8:
        -2.31462   -0.06214   -0.02707
        -0.04380   -2.22534    0.02182
         0.09814   -0.04792   -2.09061
    site 9:
        -2.74995    0.21768   -0.05650
         0.23184   -2.16208   -0.39194
        -0.05289   -0.43477   -1.69304
    site 10:
        -1.90433    0.09382   -0.04013
         0.11681   -1.91543   -0.07803
        -0.06427   -0.08872   -2.26628
    site 11:
        -1.94429    0.18464    0.08192
         0.18697   -2.05029   -0.13408
         0.13606   -0.12734   -2.29648
    site 12:
        -1.96288    0.18780    0.06127
         0.15648   -2.01495   -0.11203
         0.12043   -0.12428   -2.30421
    site 13:
        -2.00225    0.09935    0.03826
         0.14324   -1.94560   -0.15523
         0.03331   -0.12439   -2.34917
    site 14:
        -2.75621    0.14534   -0.03159
         0.18561   -2.21789   -0.36876
        -0.04158   -0.38803   -1.70659
    site 15:
        -2.21219   -0.12391   -0.08235
        -0.08165   -2.28811    0.01548
        -0.02550   -0.03083   -2.18338
    site 16:
        -1.55876   -0.12007   -0.19785
        -0.16162   -2.42053    0.24075
        -0.22485    0.25475   -2.61161
    site 17:
        -2.15388   -0.09878    0.06059
        -0.08861   -2.22973   -0.00256
        -0.02183    0.11023   -2.23277
    site 18:
        -2.22985   -0.06536   -0.01686
        -0.07779   -2.33329   -0.05594
        -0.04859    0.05206   -2.11739
    site 19:
        -1.55377   -0.15830   -0.24551
        -0.16848   -2.43857    0.20524
        -0.21706    0.21442   -2.66383
    site 20:
        -2.24339   -0.12636   -0.07990
        -0.07745   -2.31370   -0.01035
        -0.02918   -0.04618   -2.15937
    site 21:
        -2.69176    0.17686   -0.03190
         0.16750   -2.25242   -0.42337
        -0.03479   -0.39729   -1.69887
    site 22:
        -2.02021    0.14857    0.09703
         0.17629   -1.95713   -0.16898
         0.04891   -0.14559   -2.30698
    site 23:
        -1.83921    0.22233    0.22419
         0.16852   -2.00506   -0.01159
         0.26236    0.00537   -2.31827
    site 24:
         2.79252    0.22648   -0.08623
         0.15211    3.00853   -0.08402
        -0.09601    0.02826    2.50124
    site 25:
         2.87752    0.22246    0.00773
         0.34846    2.68253    0.11273
         0.00711    0.04713    2.62338
    site 26:
         2.81940    0.25793    0.06575
         0.32928    2.74626    0.04498
        -0.02174    0.01210    2.62772
    site 27:
         2.68131    0.28698   -0.12262
         0.17891    2.95441   -0.06402
        -0.10489   -0.00238    2.63709
    site 28:
         2.68440    0.27331   -0.09737
         0.13249    2.95469   -0.02227
        -0.06473   -0.01200    2.56154
    site 29:
         2.87577    0.24476    0.02946
         0.29787    2.76796    0.01464
        -0.01526   -0.02973    2.67766
    site 30:
         2.86718    0.24154    0.05483
         0.36592    2.76133    0.02073
         0.09056   -0.06703    2.69442
    site 31:
         2.73383    0.21001   -0.12411
         0.13747    2.98058   -0.05259
        -0.07746   -0.01779    2.51293
    site 32:
         3.33760   -0.40819   -0.02217
        -0.46504    3.51049    0.12848
        -0.18297   -0.00401    3.99937
    site 33:
         3.45994   -0.30692    0.06467
        -0.38602    3.42854    0.13152
        -0.02394    0.06119    3.81980
    site 34:
         3.43472   -0.29087    0.21849
        -0.22598    3.92592    0.36965
         0.28386    0.46909    4.01510
    site 35:
         3.61493   -0.32215   -0.01889
        -0.43720    3.26640    0.25281
        -0.05594    0.12389    3.98495
    site 36:
         3.47010   -0.32795    0.03187
        -0.43047    3.40159    0.20122
        -0.09261    0.02426    3.95105
    site 37:
         3.67465   -0.32520    0.23419
        -0.29900    3.97572    0.33104
         0.31088    0.47804    4.15593
    site 38:
         3.60157   -0.32683    0.15785
        -0.19368    4.11343    0.28192
         0.23653    0.32892    4.12353
    site 39:
         3.68573   -0.26999    0.28632
        -0.25466    4.14084    0.33025
         0.33549    0.42153    4.12849
  Z* charge neutrality: 2.000e-4 e pre-enforcement
```

Its mean ε∞ is 3.4075, and its Born charges differ from the first run's by at most 0.001 e.

The mean of ε∞ is 3.40 ± 0.01. Worked out again, it changes by 0.004 with the field's response from the other k-mesh.

The mean static permittivity is 13.30 ± 0.11. Worked out again, it changes by 0.100 with every frequency raised by 0.14%, as the tests moved the first frozen mode, with its noise added in quadrature; by 0.004 with the field's response from the other k-mesh. In quadrature those give 0.100.

The error bars are numerical, and rounded up. They leave out the functional's own error, which is usually the larger, and all effects of temperature.

```
Our DFT code, HSE06 with spin, ε∞ and the Born charges: 40 atoms (P1 at rest), 3×2×2 k-points, 500 eV, 3.4 min on one NVIDIA GB200 GPU
Our DFT code, HSE06 with spin, ε∞ and the Born charges on the finer mesh: 40 atoms (P1 at rest), 3×3×3 k-points, 500 eV, 6.5 min on one NVIDIA GB200 GPU
```

## Limits

The static value is harmonic, at 0 K and fixed cell shape, and leaves out any conduction by ions or electrons.
